# The statistical mechanics of Na3Hg2HN6O19

The nominal charges in Na3Hg2HN6O19 are Na +1, Hg +2, H +1, N +5 and O -2. This works out the orderings within each of its polymorphs, which polymorph is lowest at each temperature, and whether it would split into other compounds. These energies come from a learned interatomic potential, not from DFT, and are for static structures at zero pressure. Heights are in meV per atom above the lowest state that the search found. A structure is given by its space group, its conventional cell in Å and degrees, and one atom of each site, with its Wyckoff position and fractional coordinates. Wave vectors and meshes refer to the primitive cell that was calculated, which isn't always the one printed. An atom's neighbours are those within 1.2 times the distance of its nearest, with each distance scaled by the two atoms' covalent radii, and any within the sum of those radii.

## Exchanges

The energy in eV to exchange two atoms and relax, from the cheapest to the dearest exchange tried:
In S1, in a cell of 62 atoms: H with N, 3.45 to 6.56; H with Na, 0.34 to 1.71; H with Hg, 0.91 to 1.36; N with Hg, 5.08 to 11.03; Na with Hg, 0.13 to 0.56.
In S2, in a cell of 62 atoms: H with N, 4.27 to 6.21; H with Na, -0.06 to 1.65; H with Hg, -0.09 to 1.25; N with Hg, 3.55 to 11.69; Na with Hg, 0.14 to 0.54.
In S4, in a cell of 62 atoms: H with N, 3.16 to 6.14; H with Na, 0.14 to 1.55; H with Hg, -0.04 to 1.22; N with Hg, 3.83 to 9.20; Na with Hg, 0.09 to 0.53.
In S8, in a cell of 62 atoms: H with N, 3.55 to 6.92; H with Na, 0.25 to 1.45; H with Hg, 0.22 to 1.18; N with Hg, 4.51 to 9.24; Na with Hg, 0.04 to 0.49.
In S10, in a cell of 62 atoms: H with N, 2.96 to 5.19; H with Na, 0.33 to 6.37; H with Hg, -0.06 to 1.85; N with Hg, 4.07 to 8.59; Na with Hg, -0.03 to 1.74.
In S11, in a cell of 62 atoms: H with N, 3.04 to 6.32; H with Na, -0.06 to 6.39; H with Hg, 0.75 to 2.09; N with Hg, 3.79 to 8.48; Na with Hg, -0.02 to 1.71.
In S13, in a cell of 62 atoms: H with N, 2.89 to 5.19; H with Na, 0.04 to 6.37; H with Hg, 1.18 to 1.60; N with Hg, 3.76 to 8.10; Na with Hg, 0.09 to 1.81.
In S14, in a cell of 62 atoms: H with N, 2.67 to 6.83; H with Na, 0.07 to 6.07; H with Hg, 0.58 to 1.78; N with Hg, 4.85 to 8.14; Na with Hg, 0.16 to 1.73.
In S15, in a cell of 62 atoms: H with N, 3.62 to 5.39; H with Na, 0.26 to 6.42; H with Hg, 0.74 to 1.55; N with Hg, 5.09 to 7.80; Na with Hg, 0.01 to 0.40.
In S16, in a cell of 62 atoms: H with N, 2.84 to 8.12; H with Na, 0.17 to 6.28; H with Hg, 0.45 to 2.31; N with Hg, 5.20 to 8.71; Na with Hg, -0.03 to 1.39.
In S17, in a cell of 62 atoms: H with N, 2.59 to 4.70; H with Na, -0.08 to 1.71; H with Hg, -0.04 to 1.19; N with Hg, 4.71 to 7.97; Na with Hg, -0.03 to 0.62.
In S18, in a cell of 62 atoms: H with N, 2.84 to 6.05; H with Na, 0.00 to 6.17; H with Hg, -0.09 to 1.14; N with Hg, 4.26 to 8.43; Na with Hg, -0.02 to 0.61.

## Framework F1

Framework F1 was taken from state S1. In its cell of 62 atoms, Na and Hg share sites, which gives 210 arrangements. With the shared sites taken as alike it has space group P21, and 2 symmetry operations map the cell on itself. Symmetry leaves 110 distinct ones, and all were relaxed. In 4 the atoms left the framework as they relaxed.

The lowest ordering of F1:
P21; a 7.998, b 8.106, c 11.727, α 90.0, β 91.2, γ 90.0
Na 2a 0.205 0.949 0.656
Na 2a 0.920 0.141 0.909
Na 2a 0.145 0.928 0.351
Hg 2a 0.529 0.747 0.892
Hg 2a 0.673 0.008 0.324
H 2a 0.499 0.270 0.329
N 2a 0.895 0.130 0.523
N 2a 0.610 0.339 0.867
N 2a 0.914 0.976 0.128
N 2a 0.155 0.284 0.243
N 2a 0.645 0.721 0.478
N 2a 0.299 0.087 0.902
O 2a 0.084 0.505 0.539
O 2a 0.662 0.747 0.371
O 2a 0.775 0.645 0.767
O 2a 0.337 0.077 0.489
O 2a 0.445 0.049 0.883
O 2a 0.998 0.424 0.950
O 2a 0.034 0.298 0.306
O 2a 0.734 0.680 0.014
O 2a 0.683 0.303 0.779
O 2a 0.776 0.227 0.500
O 2a 0.521 0.925 0.134
O 2a 0.905 0.892 0.219
O 2a 0.835 0.107 0.118
O 2a 0.332 0.788 0.038
O 2a 0.991 0.158 0.604
O 2a 0.612 0.837 0.542
O 2a 0.180 0.038 0.842
O 2a 0.212 0.404 0.189
O 2a 0.589 0.244 0.277
Na has 7 O at 2.32–2.74 Å; Hg has 4 O at 2.10–2.54 Å (uncounted ones from 2.61); H has 1 O at 0.98 Å; N has 3 O at 1.23–1.29 Å.
Volume 12.26 Å³/atom. Energy 0.0 meV/atom.

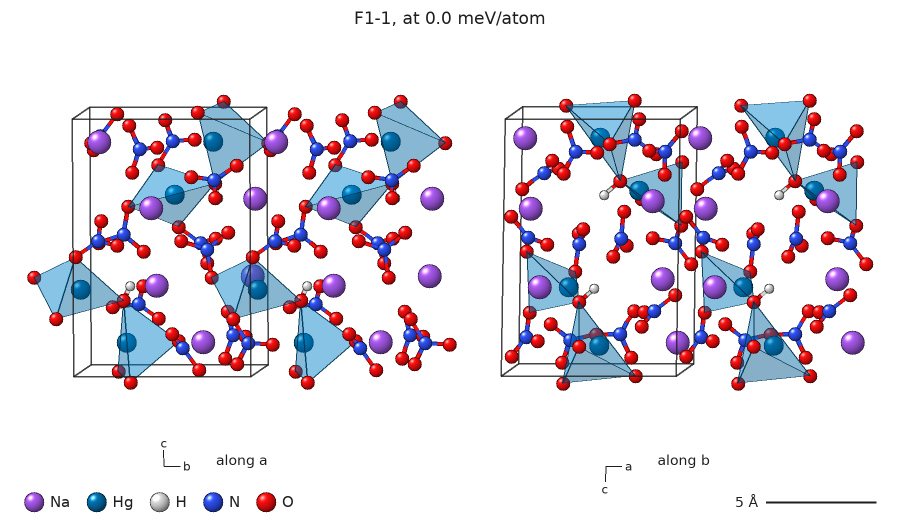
F1-1, at 0.0 meV/atom, seen along a (left) and along b (right), with its conventional cell outlined. Polyhedra are drawn round Hg, and the bonds of Na are left out.

The special quasirandom structure of F1, relaxed:
P1; a 7.917, b 7.998, c 12.177, α 85.2, β 89.5, γ 89.8
Na 0.935 0.202 0.338
Na 0.161 0.939 0.122
Na 0.943 0.135 0.646
Na 0.430 0.850 0.347
Na 0.225 0.507 0.910
Na 0.471 0.318 0.325
Hg 0.678 0.047 0.923
Hg 0.428 0.827 0.660
Hg 0.746 0.527 0.132
Hg 0.030 0.638 0.649
H 0.323 0.526 0.654
H 0.772 0.500 0.333
N 0.121 0.907 0.457
N 0.330 0.622 0.148
N 0.990 0.888 0.875
N 0.847 0.368 0.837
N 0.284 0.156 0.752
N 0.607 0.096 0.531
N 0.730 0.664 0.518
N 0.202 0.373 0.490
N 0.773 0.861 0.251
N 0.083 0.297 0.086
N 0.504 0.099 0.123
N 0.592 0.664 0.919
O 0.481 0.076 0.474
O 0.767 0.665 0.622
O 0.638 0.790 0.224
O 0.069 0.374 0.549
O 0.043 0.449 0.080
O 0.467 0.015 0.041
O 0.236 0.055 0.682
O 0.706 0.694 0.989
O 0.280 0.691 0.231
O 0.215 0.784 0.490
O 0.927 0.502 0.834
O 0.872 0.939 0.807
O 0.106 0.802 0.843
O 0.822 0.289 0.930
O 0.153 0.987 0.369
O 0.406 0.484 0.160
O 0.192 0.330 0.395
O 0.841 0.637 0.452
O 0.017 0.194 0.156
O 0.763 0.968 0.319
O 0.539 0.523 0.911
O 0.402 0.094 0.201
O 0.633 0.998 0.619
O 0.180 0.260 0.781
O 0.540 0.789 0.860
O 0.430 0.147 0.787
O 0.581 0.691 0.494
O 0.712 0.206 0.508
O 0.340 0.413 0.528
O 0.909 0.820 0.210
O 0.636 0.179 0.121
O 0.188 0.247 0.019
O 0.282 0.610 0.703
O 0.746 0.411 0.288
O 0.791 0.313 0.753
O 0.998 0.944 0.516
O 0.977 0.928 0.971
O 0.303 0.691 0.055
Na has 5 to 8 O at 2.29–2.75 Å (uncounted ones from 2.81); Hg has 2 to 5 O at 2.04–2.61 Å (uncounted ones from 2.52); H has 1 O at 0.97–0.98 Å; N has 3 O at 1.21–1.30 Å.
Volume 12.39 Å³/atom. Energy +10.6 meV/atom.

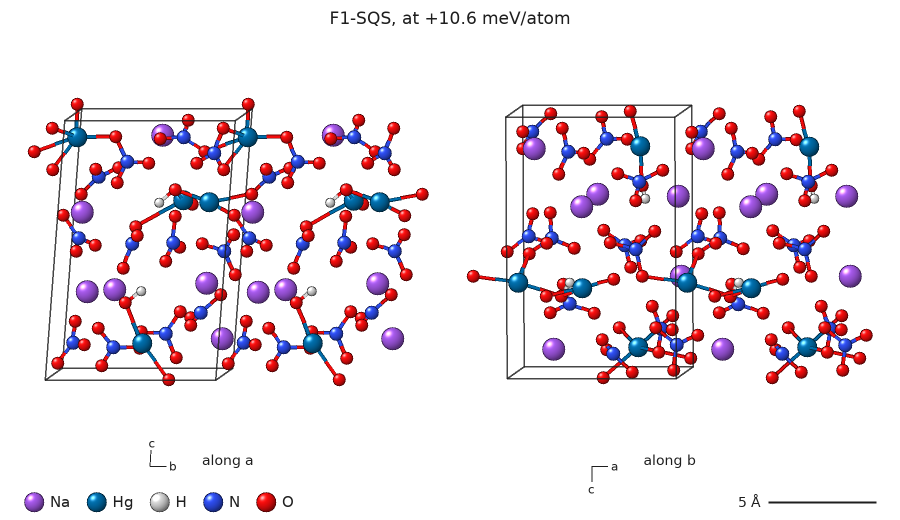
F1-SQS, at +10.6 meV/atom, seen along a (left) and along b (right), with its conventional cell outlined. The bonds of Na are left out.

## Competing phases

190 phases of these elements were relaxed in the same potential. They are known or predicted structures, some with an element swapped. The lowest mixture of them with the composition Na3Hg2HN6O19, by shares of the atoms, with formation energies in eV per atom:
0.4839 of NaNO3 (R-3c), -0.9562
0.2258 of HgHNO4 (P21/c), -0.4817
0.2903 of HgN2O6 (Pca21), -0.2488
The mixture's formation energy is -0.6437 and that of the lowest state of Na3Hg2HN6O19 is -0.6299 eV per atom, so the crystal lies 13.7 meV/atom above the mixture at 0 K, without zero-point energy. At 0 K in this potential, Na3Hg2HN6O19 is unstable against decomposition into NaNO3, HgHNO4 and HgN2O6. A competing phase that the list lacks would raise that height.

Other phases, with the space group that each started in, its formation energy in eV per atom and its height in meV per atom above that mixture's plane, which isn't unique, as the mixture has fewer phases than elements:
Hg3N2O8 (Pbca) -0.334, 0
N2 (Pa-3) 0.000, 0
N2 (P42/mnm) 0.000, 0
N2 (R-3c) 0.002, +2
NaNO3 (R32) -0.939, +18
HgH4N2O8 (P21/c) -0.588, +22
Hg2NO4 (P21/c) -0.341, +27
HgH8N2O10 (Fdd2) -0.736, +28
H3NO4 (Pna21) -0.678, +44
HgNO3 (P21) -0.261, +44
H7NO6 (P212121) -0.860, +46
H5NO5 (P21/c) -0.792, +47
Hg4HN3O10 (Aea2) -0.349, +53
H7NO6 (P21) -0.851, +55
HNO3 (P21) -0.407, +58
HNO3 (P21/c) -0.407, +58
H7NO6 (P212121) -0.847, +59
Hg3HN2O7 (P21/c) -0.379, +60
H2O (Cmc21) -1.089, +62
H2O (P63cm) -1.088, +63
H3NO4 (Pna21) -0.659, +63
H2O (R-3) -1.087, +64
H2O (P41212) -1.086, +65
HgO (Pnma) -0.429, +97
HgO (P21/m) -0.429, +97
HgO (P3221) -0.426, +99
HgO (P3121) -0.426, +99
HgH2O2 (P212121) -0.794, +107
NO2 (Im-3) -0.049, +110
NO2 (P21/c) -0.046, +113
N2O5 (P63/mmc) -0.056, +114
NaH9O5 (C2) -1.193, +122
NaH9O5 (P212121) -1.188, +128
Na2H16O9 (P21/c) -1.201, +132
NaH9O5 (P1) -1.180, +136
NO2 (Im-3) -0.014, +145
NaH8O5 (C2/c) -1.142, +152
HgH2O2 (Cm) -0.742, +159
NaNO2 (Imm2) -0.913, +223
NaNO2 (Cm) -0.913, +223
NaNO2 (P21/m) -0.899, +236
O2 (C2/m) 0.000, +238
O2 (P41212) 0.003, +241
NaH3O2 (Pbca) -1.314, +248
NaH3O2 (P21/c) -1.314, +248
NaH3O2 (C2/m) -1.306, +255
NO4 (Pna21) 0.068, +258
NaH3O2 (P21/c) -1.299, +262
NaO8 (Cm) -0.184, +479
Na3NO4 (Pbca) -1.162, +483
NaOH (P21) -1.486, +485
NaOH (Pbcm) -1.485, +487
NaO8 (C2/m) -0.173, +490
NaO8 (C2) -0.173, +490
NaOH (Cmcm) -1.481, +490
NaOH (P21/m) -1.480, +491
Na2O9 (P21/c) -0.393, +541
H5NO (Pbca) -0.638, +545
H5NO (P212121) -0.637, +546
Na4N2O5 (Ccce) -1.019, +568
NaO4 (P4/mbm) -0.423, +580
NaO3 (Imm2) -0.575, +620
Na2HgO2 (I4/mmm) -1.222, +663
NaO2 (Pnnm) -0.833, +681
NaO2 (Pa-3) -0.829, +686
H8N2O (Pc) -0.498, +693
NaO2 (P21/c) -0.815, +700
Na2HgO2 (P21/c) -1.183, +702
NaO2 (Pbca) -0.808, +706
H8N2O (Pnma) -0.466, +725
Na3NO3 (P-421m) -1.098, +747
Na3NO3 (I4cm) -1.096, +749
Hg (P-1) 0.000, +813
Hg (I4/mmm) 0.004, +818
Hg (P6/mmm) 0.006, +819
Hg (R-3m) 0.011, +824
Na2O3 (I-43d) -0.929, +841
NaO (P-62m) -1.256, +896
NaN4 (Immm) 0.089, +903
NaO (Immm) -1.248, +905
NaO (Cmce) -1.245, +908
NaO (P63/mmc) -1.242, +911
H3N (P213) -0.287, +919
H3N (P212121) -0.284, +922
NaHg15 (P-6m2) -0.049, +968
Na4HgO3 (C2/c) -1.236, +989
Na3HO2 (Ima2) -1.385, +996
NaHg12 (Im-3) -0.067, +997
NaHg11 (Cmmm) -0.077, +1008
NaHg11 (Pm-3m) -0.072, +1013
NaHg8 (I4/mmm) -0.104, +1071
NaN3 (C2/m) 0.063, +1080
NaN3 (C2/m) 0.064, +1081
NaN3 (R-3m) 0.064, +1081
Na2Hg17 (R-3m) -0.074, +1082
NaH8N3 (C2221) -0.306, +1105
NaHg7 (Fm-3m) -0.100, +1120
Na2Hg13 (C2/m) -0.124, +1123
Na14Hg2O9 (P-3) -1.275, +1153
NaHg6 (Pnma) -0.120, +1158
Na2Hg13 (R-3m) -0.069, +1178
Na2Hg11 (Pm-3) -0.127, +1186
NaHg5 (C2/m) -0.158, +1197
Na3Hg13 (Amm2) -0.161, +1263
Na7Hg31 (P-6m2) -0.148, +1265
NaHg4 (C2/m) -0.172, +1292
Na5Hg19 (I4/m) -0.144, +1347
Na3Hg11 (Immm) -0.161, +1350
Na2Hg7 (P-3m1) -0.163, +1374
Na2O (Fm-3m) -1.399, +1392
NaHg3 (P63/mmc) -0.217, +1410
NaHg3 (Fm-3m) -0.211, +1416
NaN2 (P4/mmm) 0.062, +1418
NaHg3 (Pm-3m) -0.205, +1422
Na2O (P42/mnm) -1.335, +1456
Na2O (Pnnm) -1.334, +1457
NaH2N (Fddd) -0.362, +1459
NaH2N (I-4) -0.360, +1461
NaH2N (P21/m) -0.347, +1474
Na3Hg8 (R-3m) -0.216, +1484
Na2Hg5 (C2/m) -0.221, +1522
Na3Hg7 (C2/m) -0.217, +1573
H2 (Cmce) 0.000, +1608
H2 (I4/mmm) 0.001, +1609
H2 (P63/mmc) 0.003, +1611
H2 (I4/mmm) 0.003, +1612
NaHg2 (P6/mmm) -0.271, +1627
Na4Hg7 (Cmmm) -0.262, +1734
Na3HgO (C2/m) -0.856, +1795
Na2H5N (P1) -0.217, +1805
Na3Hg5 (P-62m) -0.224, +1810
Na2Hg3 (Cmcm) -0.258, +1857
Na3H3N2 (Pm) -0.250, +1878
Na3Hg4 (Immm) -0.239, +1969
Na5Hg7 (C2/m) -0.201, +1969
Na4Hg5 (C2/m) -0.243, +2017
Na5Hg6 (Immm) -0.226, +2067
Na4H2O (Pbam) -0.705, +2113
NaN (R3m) 0.094, +2128
NaHg (Cmcm) -0.256, +2184
NaHg (P-1) -0.253, +2187
NaHg (Pm-3m) -0.247, +2193
Na6Hg3O (P21/c) -0.499, +2209
NaH2 (C2/m) -0.128, +2300
Na7Hg3O (Cm) -0.465, +2367
Na6Hg5 (Cmmm) -0.211, +2378
Na6Hg2O (I4/mmm) -0.530, +2389
Na5Hg4 (C2/m) -0.204, +2417
Na4Hg3 (I4/mmm) -0.210, +2463
Na12Hg6O (R-3) -0.343, +2496
Na7Hg5 (C2/m) -0.185, +2526
Na3Hg2 (P42/mnm) -0.221, +2545
NaH (Fm-3m) -0.265, +2573
Na3Hg2 (P42/mnm) -0.173, +2593
Na5Hg3 (Cmmm) -0.186, +2662
Na2Hg (C2/m) -0.176, +2807
Na7Hg3 (C2/m) -0.163, +2928
Na5Hg2 (C2/c) -0.154, +2984
Na6O (P63/m) -0.530, +2990
Na8Hg3 (R-3c) -0.165, +3015
Na3Hg (P63/mmc) -0.140, +3114
Na3Hg (I4/mmm) -0.134, +3120
Na3Hg (Fm-3m) -0.134, +3120
Na7Hg2 (P-31m) -0.075, +3269
Na4Hg (C2/m) -0.097, +3320
Na5Hg (Cmmm) -0.081, +3444
Na6Hg (R-3m) -0.060, +3543
Na13Hg2 (P-1) -0.066, +3567
Na7Hg (R-3m) -0.050, +3611
Na8Hg (I4/mmm) -0.048, +3658
Na12Hg (Im-3) -0.027, +3791
Na15Hg (P-6m2) -0.018, +3846
Na (Im-3m) 0.000, +4068
Na (I-43d) 0.000, +4068
Na (P63/mmc) 0.000, +4068

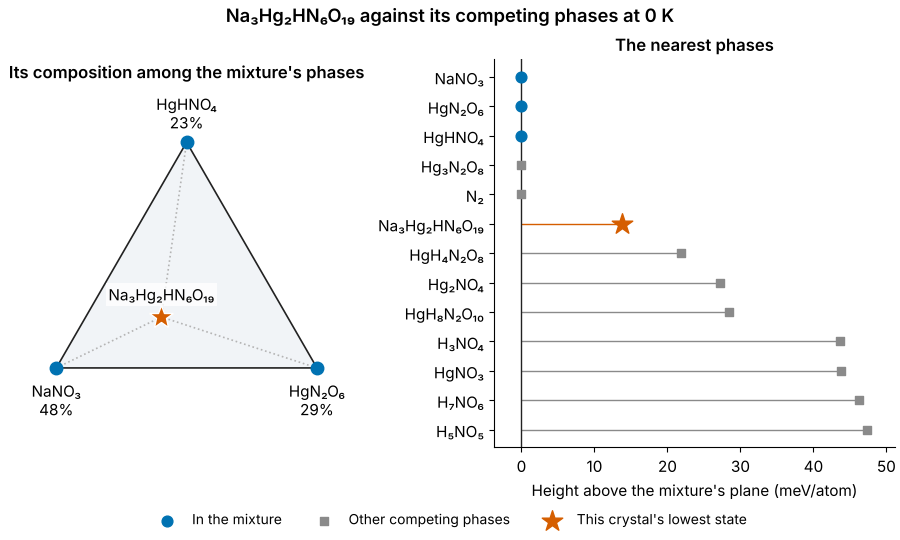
At 0 K the lowest state of Na3Hg2HN6O19 lies 13.7 meV/atom above the lowest mixture of the competing phases that were tried, which by shares of the atoms is 48% NaNO3, 29% HgN2O6 and 23% HgHNO4. On the right, the lowest form of each nearby phase is set against a plane through the mixture's energies. With fewer phases than elements that plane isn't unique, so the other phases' heights depend on its choice.

## The polymorphs against temperature

A polymorph is one ordered structure, or one framework with all its orderings, and states of nearly the same structure count as one. Its free energy is its static energy, with the free energy of its own orderings if it has any, plus harmonic vibrations, which for a framework are interpolated between those of up to three orderings. The symmetry copies of a framework's lowest ordering don't count as entropy in it. Polymorphs don't mix: at each temperature the crystal takes the one of lowest free energy. The harmonic estimate flatters floppy frameworks, above all when hot, and knows nothing of melting. Orderings are worked out for only a few frameworks at most, so any other polymorph has no entropy of mixing, and its free energy is an upper bound.

The polymorphs in order of free energy at 300 K, with the space group (at a tolerance of its own, so it can differ from the other tables') and the volume in Å³/atom of the lowest state, and the energy in meV per atom above the products: static, and then the free energy at 100, 300, 600 and 900 K:
F1, P21, 12.26: +13.8; +12.5, +21.2, +107.7, +238.4 (orderings of one framework)
S8, P1, 12.30: +16.4; +14.7, +22.7, +109.2, +241.5
S2, P1, 12.26: +15.2; +14.1, +23.0, +110.4, +242.3
S16, P1, 12.41: +17.4; +15.7, +23.5, +109.8, +241.7
S4, P21, 12.21: +15.8; +14.7, +23.6, +111.5, +245.3
S14, P1, 12.35: +17.4; +15.8, +24.0, +110.9, +243.4
S18, P1, 12.37: +17.5; +16.0, +24.1, +111.0, +243.6
S17, P1, 12.26: +17.5; +16.0, +24.4, +111.5, +244.4
S15, P1, 12.34: +17.4; +16.1, +24.7, +112.1, +245.1
S35, P1, 12.42: +19.4; +17.2, +24.8, +110.6, +242.1
S27, P1, 12.48: +18.7; +16.9, +24.8, +111.2, +243.3
S46, P1, 12.61: +19.9; +17.6, +24.9, +110.3, +241.4
S24, P1, 12.58: +18.6; +16.9, +25.1, +111.8, +244.2
S67, P1, 12.46: +21.1; +19.0, +26.3, +111.7, +242.8
S71, P1, 12.81: +21.2; +19.0, +26.4, +111.8, +242.9
S80, P1, 12.50: +21.6; +19.3, +26.5, +111.8, +242.7
S88, P1, 12.91: +22.0; +19.8, +26.7, +111.6, +242.2
S97, P1, 12.67: +22.4; +20.1, +27.1, +112.1, +242.8
S113, P1, 12.64: +23.4; +21.4, +29.0, +114.9, +246.4
S243, P1, 13.15: +28.2; +25.4, +31.4, +114.9, +244.2
S358, P1, 12.95: +30.7; +28.0, +34.2, +118.2, +248.0

Would Na3Hg2HN6O19 split into other compounds? At each temperature in K, its lowest polymorph, that polymorph's free energy in meV per atom above the products', so that it splits where this is positive, and the reaction:
0 (static): S1, +13.7; Na3Hg2HN6O19 → 3 NaNO3 + HgHNO4 + HgN2O6
100: F1, +12.5; Na3Hg2HN6O19 → 3 NaNO3 + HgHNO4 + HgN2O6
200: F1, +11.6; Na3Hg2HN6O19 → 3 NaNO3 + HgHNO4 + HgN2O6
300: F1, +21.2; 3 Na3Hg2HN6O19 → 9 NaNO3 + Hg3N2O8 + 3 HgHNO4 + 2 N2 (gas) + 5 O2 (gas)
450: F1, +63.5; 4 Na3Hg2HN6O19 → 12 NaNO3 + 8 HgO + 6 N2 (gas) + 2 H2O (gas) + 15 O2 (gas)
600: F1, +107.7; 4 Na3Hg2HN6O19 → 12 NaNO3 + 8 HgO + 6 N2 (gas) + 2 H2O (gas) + 15 O2 (gas)
750: F1, +155.4; 4 Na3Hg2HN6O19 → 12 NaNO3 + 6 N2 (gas) + 2 H2O (gas) + 19 O2 (gas) + 8 Hg (gas)
900: F1, +238.4; Na3Hg2HN6O19 → Na2HgO2 + NaOH + 3 N2 (gas) + 8 O2 (gas) + Hg (gas)

In this potential, at 100 and 200 K Na3Hg2HN6O19 is unstable, and would split into HgHNO4, HgN2O6 and NaNO3; at 300 K it is unstable, and would split into Hg3N2O8, HgHNO4, NaNO3, N2 gas and O2 gas; at 450 and 600 K it is unstable, and would split into HgO, NaNO3, H2O gas, N2 gas and O2 gas; at 750 K it is unstable, and would split into NaNO3, H2O gas, Hg gas, N2 gas and O2 gas; at 900 K it is unstable, and would split into Na2HgO2, NaOH, Hg gas, N2 gas and O2 gas. The products are the lowest mixture of the competing phases at each temperature, as ordered harmonic solids or ideal gases at 1 bar. There are no liquids, so a temperature at which a gas appears is rough. They form no solid solutions, which flatters a hot crystal. Nothing here says how fast it would split. Among the products at 0 K, HgN2O6 came from a known structure with an element swapped. HgN2O6 had over 1% of imaginary modes in a small supercell, which were counted as real, so the products' free energy is rough.

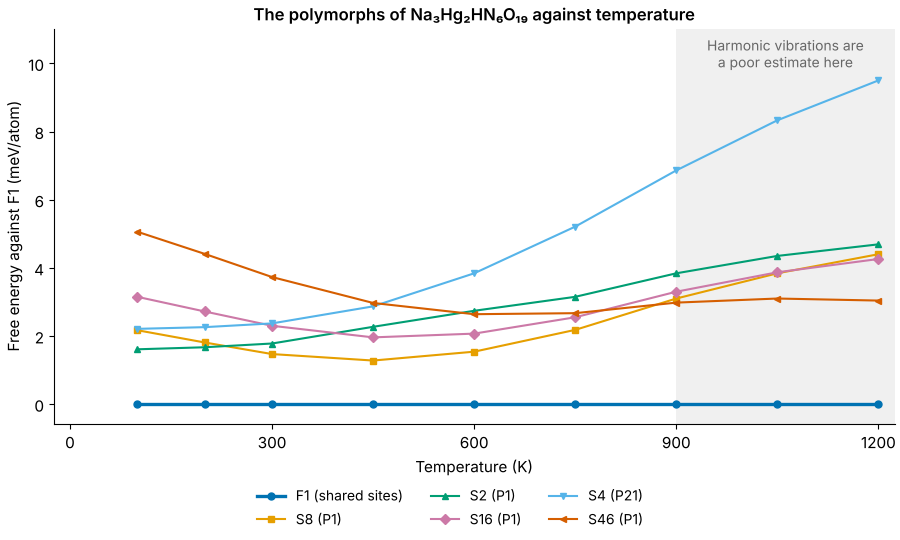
The free energies of the 6 polymorphs that come nearest to the lowest at some temperature up to 900 K, each with harmonic vibrations and any orderings of its own. The lowest is F1 from 100 to 900 K. The next is S8 at 300 K, 1.5 meV/atom higher, and S46 at 900 K, 3.0 meV/atom higher.

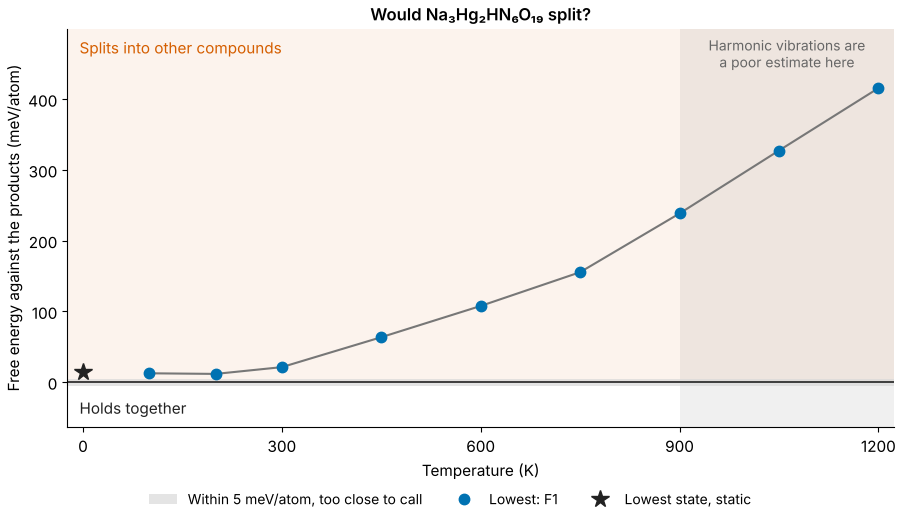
The free energy of the lowest polymorph against the lowest products at each temperature, in the learned potential with harmonic vibrations on both sides. It lies at +21.2 meV/atom at 300 K and +238.4 at 900 K. The products are Hg3N2O8, HgHNO4, NaNO3, N2 gas and O2 gas at 300 K, and Na2HgO2, NaOH, Hg gas, N2 gas and O2 gas at 900 K. They form no solid solutions, and nothing is allowed to melt.
